# Photoelasticity: PoPtO3, polymorph S1

The nominal charges in PoPtO3 are Po +2, Pt +4 and O -2.

The modes are from r²SCAN+rVV10, and the response to a field from r²SCAN, in our DFT code.

A strain changes the refractive indices. The photoelastic tensor p is the slope of the inverse of ε∞ against the strain.

The relaxed cell was strained in each of the six ways, in both senses, with the atoms held at their fractional places. The stress in GPa, positive in tension, and the forces in eV/Å are from r²SCAN+rVV10 on a mesh of 7×5×4 k-points. ε∞ is from r²SCAN on a mesh of 6×4×3. That was only the starting mesh: at a gap of 1.35 eV our DFT code was left to choose the final one, which needn't settle ε∞ itself, and a finer start needn't end on a finer mesh. Shears are engineering strains, and tensors are listed as xx, yy, zz, yz, xz and xy. Our DFT code returned:

```
strain xx +1%
stress 3.2027 1.2702 1.3729 0.0000 0.0000 0.0000
ε∞ 9.623265 10.243333 7.068377 0.000000 0.000000 0.000000
O1 -0.00448 0.00000 0.07135
O2 -0.00448 0.00000 -0.07135
O3 0.00448 0.00000 -0.07135
O4 0.00448 0.00000 0.07135
O5 0.10954 -0.03696 -0.08775
O6 0.10954 0.03696 0.08775
O7 -0.10954 -0.03696 0.08775
O8 -0.10954 0.03696 -0.08775
O9 -0.10954 0.03696 0.08775
O10 -0.10954 -0.03696 -0.08775
O11 0.10954 0.03696 -0.08775
O12 0.10954 -0.03696 0.08775
Pt1 0.00000 0.00000 0.00000
Pt2 0.00000 0.00000 0.00000
Pt3 0.00000 0.00000 0.00000
Pt4 0.00000 0.00000 0.00000
Po1 0.20018 0.00000 0.09081
Po2 -0.20018 0.00000 -0.09081
Po3 0.20018 0.00000 -0.09081
Po4 -0.20018 0.00000 0.09081

strain xx -1%
stress -3.4074 -1.3429 -1.4954 0.0000 0.0000 0.0000
ε∞ 9.301205 10.096606 7.088974 0.000000 0.000000 0.000000
O1 0.01573 0.00000 -0.07799
O2 0.01573 0.00000 0.07799
O3 -0.01573 0.00000 0.07799
O4 -0.01573 0.00000 -0.07799
O5 -0.12010 0.03738 0.09950
O6 -0.12010 -0.03738 -0.09950
O7 0.12010 0.03738 -0.09950
O8 0.12010 -0.03738 0.09950
O9 0.12010 -0.03738 -0.09950
O10 0.12010 0.03738 0.09950
O11 -0.12010 -0.03738 0.09950
O12 -0.12010 0.03738 -0.09950
Pt1 0.00000 0.00000 0.00000
Pt2 0.00000 0.00000 0.00000
Pt3 0.00000 0.00000 0.00000
Pt4 0.00000 0.00000 0.00000
Po1 -0.21830 0.00000 -0.09620
Po2 0.21830 0.00000 0.09620
Po3 -0.21830 0.00000 0.09620
Po4 0.21830 0.00000 -0.09620

strain yy +1%
stress 1.2566 3.2063 1.2883 0.0000 0.0000 0.0000
ε∞ 9.468228 10.252382 7.127870 0.000000 0.000000 0.000000
O1 0.17622 0.00000 0.17242
O2 0.17622 0.00000 -0.17242
O3 -0.17622 0.00000 -0.17242
O4 -0.17622 0.00000 0.17242
O5 -0.04354 -0.03853 0.04797
O6 -0.04354 0.03853 -0.04797
O7 0.04354 -0.03853 -0.04797
O8 0.04354 0.03853 0.04797
O9 0.04354 0.03853 -0.04797
O10 0.04354 -0.03853 0.04797
O11 -0.04354 0.03853 0.04797
O12 -0.04354 -0.03853 -0.04797
Pt1 0.00000 0.00000 0.00000
Pt2 0.00000 0.00000 0.00000
Pt3 0.00000 0.00000 0.00000
Pt4 0.00000 0.00000 0.00000
Po1 0.09529 0.00000 0.12416
Po2 -0.09529 0.00000 -0.12416
Po3 0.09529 0.00000 -0.12416
Po4 -0.09529 0.00000 0.12416

strain yy -1%
stress -1.3576 -3.3964 -1.3941 0.0000 0.0000 0.0000
ε∞ 9.453459 10.100899 7.030931 0.000000 0.000000 0.000000
O1 -0.19357 0.00000 -0.18580
O2 -0.19357 0.00000 0.18580
O3 0.19357 0.00000 0.18580
O4 0.19357 0.00000 -0.18580
O5 0.04813 0.04038 -0.05112
O6 0.04813 -0.04038 0.05112
O7 -0.04813 0.04038 0.05112
O8 -0.04813 -0.04038 -0.05112
O9 -0.04813 -0.04038 0.05112
O10 -0.04813 0.04038 -0.05112
O11 0.04813 -0.04038 -0.05112
O12 0.04813 0.04038 0.05112
Pt1 0.00000 0.00000 0.00000
Pt2 0.00000 0.00000 0.00000
Pt3 0.00000 0.00000 0.00000
Pt4 0.00000 0.00000 0.00000
Po1 -0.10044 0.00000 -0.13068
Po2 0.10044 0.00000 0.13068
Po3 -0.10044 0.00000 0.13068
Po4 0.10044 0.00000 -0.13068

strain zz +1%
stress 1.3929 1.3035 1.7570 0.0000 0.0000 0.0000
ε∞ 9.447094 10.241728 7.152841 0.000000 0.000000 0.000000
O1 -0.02038 0.00000 0.10643
O2 -0.02038 0.00000 -0.10643
O3 0.02038 0.00000 -0.10643
O4 0.02038 0.00000 0.10643
O5 0.03778 0.03524 -0.04046
O6 0.03778 -0.03524 0.04046
O7 -0.03778 0.03524 0.04046
O8 -0.03778 -0.03524 -0.04046
O9 -0.03778 -0.03524 0.04046
O10 -0.03778 0.03524 -0.04046
O11 0.03778 -0.03524 -0.04046
O12 0.03778 0.03524 0.04046
Pt1 0.00000 0.00000 0.00000
Pt2 0.00000 0.00000 0.00000
Pt3 0.00000 0.00000 0.00000
Pt4 0.00000 0.00000 0.00000
Po1 0.05783 0.00000 0.12759
Po2 -0.05783 0.00000 -0.12759
Po3 0.05783 0.00000 -0.12759
Po4 -0.05783 0.00000 0.12759

strain zz -1%
stress -1.4736 -1.3779 -1.8215 0.0000 0.0000 0.0000
ε∞ 9.470847 10.092937 7.002418 0.000000 0.000000 0.000000
O1 0.02247 0.00000 -0.10690
O2 0.02247 0.00000 0.10690
O3 -0.02247 0.00000 0.10690
O4 -0.02247 0.00000 -0.10690
O5 -0.04024 -0.03306 0.03819
O6 -0.04024 0.03306 -0.03819
O7 0.04024 -0.03306 -0.03819
O8 0.04024 0.03306 0.03819
O9 0.04024 0.03306 -0.03819
O10 0.04024 -0.03306 0.03819
O11 -0.04024 0.03306 0.03819
O12 -0.04024 -0.03306 -0.03819
Pt1 0.00000 0.00000 0.00000
Pt2 0.00000 0.00000 0.00000
Pt3 0.00000 0.00000 0.00000
Pt4 0.00000 0.00000 0.00000
Po1 -0.05489 0.00000 -0.13641
Po2 0.05489 0.00000 0.13641
Po3 -0.05489 0.00000 0.13641
Po4 0.05489 0.00000 -0.13641

strain yz +2%
stress -0.0339 -0.1166 -0.0634 2.3652 0.0000 0.0000
ε∞ 9.465983 10.170891 7.079324 0.104454 0.000000 0.000000
O1 -0.00343 0.31652 -0.00533
O2 -0.00343 -0.31652 0.00533
O3 0.00343 -0.31652 0.00533
O4 0.00343 0.31652 -0.00533
O5 0.11156 0.02322 -0.04797
O6 0.11156 -0.02322 0.04797
O7 0.10222 -0.01657 -0.03410
O8 0.10222 0.01657 0.03410
O9 -0.11156 -0.02322 0.04797
O10 -0.11156 0.02322 -0.04797
O11 -0.10222 0.01657 0.03410
O12 -0.10222 -0.01657 -0.03410
Pt1 0.00000 0.00000 0.00000
Pt2 0.00000 0.00000 0.00000
Pt3 0.00000 0.00000 0.00000
Pt4 0.00000 0.00000 0.00000
Po1 0.00045 0.14215 -0.01578
Po2 -0.00045 -0.14215 0.01578
Po3 0.00045 -0.14215 0.01578
Po4 -0.00045 0.14215 -0.01578

strain yz -2%
stress -0.0339 -0.1166 -0.0634 -2.3652 0.0000 0.0000
ε∞ 9.467182 10.171863 7.079761 -0.104412 0.000000 0.000000
O1 -0.00343 -0.31652 -0.00533
O2 -0.00343 0.31652 0.00533
O3 0.00343 0.31652 0.00533
O4 0.00343 -0.31652 -0.00533
O5 -0.10222 -0.01657 0.03410
O6 -0.10222 0.01657 -0.03410
O7 -0.11156 0.02322 0.04797
O8 -0.11156 -0.02322 -0.04797
O9 0.10222 0.01657 -0.03410
O10 0.10222 -0.01657 0.03410
O11 0.11156 -0.02322 -0.04797
O12 0.11156 0.02322 0.04797
Pt1 0.00000 0.00000 0.00000
Pt2 0.00000 0.00000 0.00000
Pt3 0.00000 0.00000 0.00000
Pt4 0.00000 0.00000 0.00000
Po1 0.00045 -0.14215 -0.01578
Po2 -0.00045 0.14215 0.01578
Po3 0.00045 0.14215 0.01578
Po4 -0.00045 -0.14215 -0.01578

strain xz +2%
stress -0.1505 -0.0275 -0.0713 0.0000 2.5639 0.0000
ε∞ 9.469497 10.178849 7.086568 0.000000 0.008511 0.000000
O1 0.25038 0.00000 -0.03384
O2 -0.23847 0.00000 -0.02452
O3 -0.25038 0.00000 0.03384
O4 0.23847 0.00000 0.02452
O5 -0.27731 0.03836 0.13209
O6 0.25159 0.03898 0.11210
O7 0.27731 0.03836 -0.13209
O8 -0.25159 0.03898 -0.11210
O9 0.27731 -0.03836 -0.13209
O10 -0.25159 -0.03898 -0.11210
O11 -0.27731 -0.03836 0.13209
O12 0.25159 -0.03898 0.11210
Pt1 0.00000 0.00000 0.00000
Pt2 0.00000 0.00000 0.00000
Pt3 0.00000 0.00000 0.00000
Pt4 0.00000 0.00000 0.00000
Po1 0.11125 0.00000 0.02336
Po2 -0.11125 0.00000 -0.02336
Po3 -0.12538 0.00000 0.03221
Po4 0.12538 0.00000 -0.03221

strain xz -2%
stress -0.1505 -0.0275 -0.0713 0.0000 -2.5639 0.0000
ε∞ 9.469746 10.179462 7.087171 0.000000 -0.008108 0.000000
O1 -0.23847 0.00000 0.02452
O2 0.25038 0.00000 0.03384
O3 0.23847 0.00000 -0.02452
O4 -0.25038 0.00000 -0.03384
O5 0.25159 -0.03898 -0.11210
O6 -0.27731 -0.03836 -0.13209
O7 -0.25159 -0.03898 0.11210
O8 0.27731 -0.03836 0.13209
O9 -0.25159 0.03898 0.11210
O10 0.27731 0.03836 0.13209
O11 0.25159 0.03898 -0.11210
O12 -0.27731 0.03836 -0.13209
Pt1 0.00000 0.00000 0.00000
Pt2 0.00000 0.00000 0.00000
Pt3 0.00000 0.00000 0.00000
Pt4 0.00000 0.00000 0.00000
Po1 -0.12538 0.00000 -0.03221
Po2 0.12538 0.00000 0.03221
Po3 0.11125 0.00000 -0.02336
Po4 -0.11125 0.00000 0.02336

strain xy +2%
stress -0.0655 -0.1105 -0.0439 0.0000 0.0000 2.4321
ε∞ 9.470635 10.185066 7.086528 0.000000 0.000000 -0.024367
O1 -0.00851 0.29446 -0.00891
O2 -0.00851 0.29446 0.00891
O3 0.00851 -0.29446 0.00891
O4 0.00851 -0.29446 -0.00891
O5 0.05098 -0.06445 0.01256
O6 -0.04061 -0.06166 0.01175
O7 0.04061 0.06166 0.01175
O8 -0.05098 0.06445 0.01256
O9 -0.05098 0.06445 -0.01256
O10 0.04061 0.06166 -0.01175
O11 -0.04061 -0.06166 -0.01175
O12 0.05098 -0.06445 -0.01256
Pt1 0.00000 0.00000 0.00000
Pt2 0.00000 0.00000 0.00000
Pt3 0.00000 0.00000 0.00000
Pt4 0.00000 0.00000 0.00000
Po1 -0.01007 0.24399 0.00178
Po2 0.01007 -0.24399 -0.00178
Po3 -0.01007 0.24399 -0.00178
Po4 0.01007 -0.24399 0.00178

strain xy -2%
stress -0.0655 -0.1105 -0.0439 0.0000 0.0000 -2.4321
ε∞ 9.470252 10.185949 7.086532 0.000000 0.000000 0.024123
O1 -0.00851 -0.29446 -0.00891
O2 -0.00851 -0.29446 0.00891
O3 0.00851 0.29446 0.00891
O4 0.00851 0.29446 -0.00891
O5 -0.04061 0.06166 -0.01175
O6 0.05098 0.06445 -0.01256
O7 -0.05098 -0.06445 -0.01256
O8 0.04061 -0.06166 -0.01175
O9 0.04061 -0.06166 0.01175
O10 -0.05098 -0.06445 0.01256
O11 0.05098 0.06445 0.01256
O12 -0.04061 0.06166 0.01175
Pt1 0.00000 0.00000 0.00000
Pt2 0.00000 0.00000 0.00000
Pt3 0.00000 0.00000 0.00000
Pt4 0.00000 0.00000 0.00000
Po1 -0.01007 -0.24399 0.00178
Po2 0.01007 0.24399 -0.00178
Po3 -0.01007 -0.24399 -0.00178
Po4 0.01007 0.24399 0.00178
```

For the strain xx, ε∞ xx has the slope (9.623265 − 9.301205)/0.02 = 16.1030. The slope of the inverse is −ε∞⁻¹ (slope) ε∞⁻¹. Here and for the indices, ε∞ is the unstrained one of the permittivity's run, from a mesh of 6×4×3, whose xx, yy, zz, yz, xz and xy are 9.4579, 10.1654, 7.0763, 0.0000, 0.0000, 0.0000. With the light's pairs xx, yy, zz, yz, xz and xy as rows and the strains as columns, and averaged over the symmetry, p with the atoms held is:

```
-0.180  -0.008   0.013   0.000   0.000   0.000
-0.071  -0.073  -0.072   0.000   0.000   0.000
 0.021  -0.097  -0.150   0.000   0.000   0.000
 0.000   0.000   0.000  -0.073   0.000   0.000
 0.000   0.000   0.000   0.000  -0.006   0.000
 0.000   0.000   0.000   0.000   0.000   0.013
```

The strain's forces shift the atoms by the inverse of the force constants times those forces, and the Raman tensors turn the shifts into a further change of ε∞, 4π/V times their product. That adds:

```
0.284  0.126  0.240  0.000  0.000  0.000
0.244  0.167  0.141  0.000  0.000  0.000
0.393  0.212  0.214  0.000  0.000  0.000
0.000  0.000  0.000  0.048  0.000  0.000
0.000  0.000  0.000  0.000  0.069  0.000
0.000  0.000  0.000  0.000  0.000  0.007
```

So the whole tensor is:

```
 0.104   0.117   0.254   0.000   0.000   0.000
 0.173   0.094   0.069   0.000   0.000   0.000
 0.414   0.115   0.064   0.000   0.000   0.000
 0.000   0.000   0.000  -0.025   0.000   0.000
 0.000   0.000   0.000   0.000   0.063   0.000
 0.000   0.000   0.000   0.000   0.000   0.019
```

The strain xx was repeated from a mesh of 8×6×4, which returned these values of ε∞ for its two senses:

```
9.623455 10.243694 7.068107 0.000000 0.000000 0.000000
9.301695 10.096818 7.088961 0.000000 0.000000 0.000000
```

Its largest entry is p₃₁ = 0.414. The entries with the atoms held miss the crystal's symmetry by up to 0.0003, the tests of the frequencies move the ions' part by up to 0.0035, and the Raman tensors' error by up to 0.0066. That repeat moves its column by up to 0.0003. In quadrature, and rounded up, that is ±0.008. The cutoff and the size of the strains weren't tested.

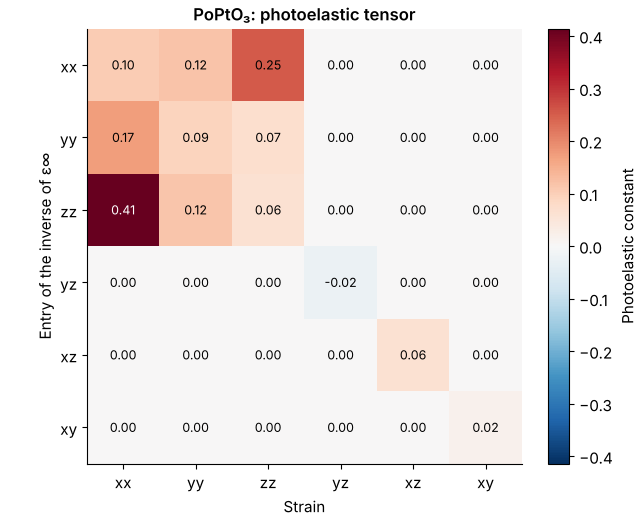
The photoelastic constants of polymorph S1 of PoPtO3, with the atoms free: the change of each entry of the inverse of ε∞ for each strain.

The same stresses and forces give the elastic constants in GPa, with the atoms free:

```
118.0   40.7   67.4    0.0    0.0    0.0
 40.7  154.7   73.7    0.0    0.0    0.0
 67.4   73.7   66.5    0.0    0.0    0.0
  0.0    0.0    0.0   60.8    0.0    0.0
  0.0    0.0    0.0    0.0   39.1    0.0
  0.0    0.0    0.0    0.0    0.0   75.6
```

Their inverse gives the strains for a pressure of 1 GPa as 0.1902, 0.2369, -1.9584, 0.0000, 0.0000, 0.0000%. Through p, ε∞ then changes by 0.40189, 0.08175 and 0.00961 along x, y and z, and over 2n that is 0.06534, 0.01282 and 0.00181 in the index for each GPa.

Sound bends light in proportion to n⁶p²/ρv³. The density ρ is 10474 kg/m³, and the speed v of a compression along each axis, taken as √(C/ρ) with that axis's own constant, is 3356, 3843 and 2520 m/s. With the light's polarisation as rows and the sound's direction as columns, the figures in 10⁻¹⁵ s³/kg are:

```
 22.98   19.60  324.70
 79.39   15.49   29.42
153.33    7.91    8.64
```

That leaves out the coupling to shear waves along an axis of low symmetry.

The error bars are numerical, and rounded up. They leave out the functional's own error, which is usually the larger, and all effects of temperature.

```
Our DFT code, r²SCAN+rVV10, the stress and forces of a strained cell: 20 atoms (Pnma at rest), 7×5×4 k-points, 500 eV, 3 s (median of 12 runs) on one NVIDIA GB200 GPU
Our DFT code, r²SCAN, ε∞ of a strained cell: 20 atoms (Pnma at rest), 6×4×3 k-points, 500 eV, 73 s (median of 12 runs) on one NVIDIA GB200 GPU
Our DFT code, r²SCAN, ε∞ of a strained cell, from a finer mesh: 20 atoms (Pnma at rest), 8×6×4 k-points, 500 eV, 104 s (median of 2 runs) on one NVIDIA GB200 GPU
```
